# Adsorption of small molecules: In2Ni3Si3, polymorph S1

The nominal charges in In2Ni3Si3 are In +3, Ni +2 and Si -4.

## Set-up

The slabs are cut from polymorph S1, as DFT relaxed it. Its indices are those of the surface energies.

The adsorption energy is E = E_both − E_slab − E_molecule, which is negative where the molecule binds. It bears on how the crystal takes to air, and on its use as a sensor or a catalyst.

The face is (001), on its best cut. It is the upper side of the (001) slab, whose other side differs and isn't searched. It is in a slab of 128 atoms whose surface cell is 7.51 by 9.51 Å at 89.7°, with one molecule in it. The sites are searched in PET-MAD, an open machine-learned potential trained on r²SCAN, with the D3 dispersion correction added. D3 alone treats Ni as Cu. In each try the molecule is turned at random, lowered at a random place until it touches, and relaxed together with 16 of the slab's atoms. Those over 4 Å under the top are held. Water is also started split, as OH and H. A molecule counts as split if its own bonds have changed. After each try the molecule is taken away and the face relaxed again. If that lies over 0.05 eV under the clean face, the molecule has also set off a change of the face, and E_slab is the changed face's energy. A try doesn't count if it gains over 6 eV, if it only swaps an H with the slab, or if the molecule or a piece of it ends over 4.5 Å from the slab.

## The search

PET-MAD returned −739.2965 eV for the clean slab, and the following for the molecules alone.

| Molecule | Energy (eV) | Bonds (Å) |
| --- | --- | --- |
| H₂O | −15.3019 | O–H 0.96, O–H 0.96 |
| CO₂ | −24.7570 | C–O 1.16, C–O 1.16 |
| CO | −16.0395 | O–C 1.13 |
| NH₃ | −20.7768 | N–H 1.01, N–H 1.01, N–H 1.01 |

### H₂O

The contacts are the shortest distance from each of the molecule's elements to the slab, and name the molecule's atom first. The height is its mean above the face's outermost atom.

| Started | Ended | Energy (eV) | E_slab (eV) | Adsorption energy (eV) | Its bonds (Å) | Closest contacts (Å) | Height (Å) | Face's largest move (Å) | Counts |
| --- | --- | --- | --- | --- | --- | --- | --- | --- | --- |
| whole | whole | −754.8547 | −739.2965 | −0.256 | O–H 0.96, O–H 0.97 | O–In 2.66, H–In 2.99 | 2.21 | 0.38 | yes |
| whole | whole | −754.8507 | −739.2965 | −0.252 | O–H 0.96, O–H 0.97 | O–In 2.66, H–In 2.92 | 2.23 | 0.43 | yes |
| whole | whole | −754.8484 | −739.2965 | −0.250 | O–H 0.96, O–H 0.97 | O–In 2.69, H–In 2.88 | 2.23 | 0.49 | yes |
| whole | whole | −754.8477 | −739.2965 | −0.249 | O–H 0.96, O–H 0.97 | O–In 2.58, H–In 2.89 | 2.14 | 0.54 | yes |
| whole | whole | −754.8412 | −739.2965 | −0.243 | O–H 0.97, O–H 0.97 | O–In 2.56, H–In 2.90 | 2.06 | 0.73 | yes |
| whole | whole | −754.8400 | −739.2965 | −0.242 | O–H 0.97, O–H 0.97 | O–In 2.59, H–In 2.91 | 2.13 | 0.51 | yes |
| whole | whole | −754.8369 | −739.2965 | −0.238 | O–H 0.97, O–H 0.97 | O–In 2.69, H–In 3.06 | 2.12 | 0.55 | yes |
| whole | whole | −754.8342 | −739.2965 | −0.236 | O–H 0.97, O–H 0.97 | O–In 2.67, H–In 3.01 | 2.05 | 0.52 | yes |
| whole | whole | −754.8333 | −739.2965 | −0.235 | O–H 0.97, O–H 0.97 | O–In 2.73, H–In 3.08 | 2.02 | 0.43 | yes |
| whole | whole | −754.8323 | −739.2965 | −0.234 | O–H 0.96, O–H 0.97 | O–In 2.68, H–In 3.03 | 2.23 | 0.35 | yes |
| whole | whole | −754.8103 | −739.2965 | −0.212 | O–H 0.96, O–H 0.96 | O–In 2.64, H–In 3.03 | 2.54 | 0.86 | yes |
| whole | whole | −754.8092 | −739.2965 | −0.211 | O–H 0.96, O–H 0.96 | O–In 2.63, H–In 2.99 | 2.60 | 0.69 | yes |
| whole | whole | −754.8053 | −739.2965 | −0.207 | O–H 0.96, O–H 0.97 | O–In 2.67, H–In 2.96 | 2.49 | 0.72 | yes |
| whole | whole | −754.7525 | −739.2965 | −0.154 | O–H 0.96, O–H 0.96 | O–In 2.94, H–In 3.19 | 2.66 | 0.31 | yes |
| split | split | −754.4727 | −739.2965 | 0.126 | O–H 0.97 | H–In 1.76, O–In 2.33 | 0.89 | 0.58 | yes |
| split | split | −754.4208 | −739.2965 | 0.178 | O–H 0.97 | H–In 1.74, O–In 2.34 | 1.06 | 0.72 | yes |
| split | split | −754.3752 | −739.2965 | 0.223 | O–H 0.96 | H–In 1.86, O–In 2.19 | 1.08 | 1.03 | yes |
| split | split | −754.3669 | −739.2965 | 0.232 | O–H 0.96 | H–In 1.74, O–In 2.18 | 1.21 | 0.68 | yes |
| split | split | −754.3624 | −739.2965 | 0.236 | O–H 0.96 | H–In 2.02, O–In 2.20 | 0.91 | 0.86 | yes |
| split | split | −754.3148 | −739.2965 | 0.284 | O–H 0.97 | H–In 1.86, O–In 2.19 | 1.28 | 1.15 | yes |
| split | split | −754.3036 | −739.2965 | 0.295 | O–H 0.97 | H–In 1.76, O–In 2.19 | 1.01 | 0.80 | yes |
| split | split | −754.2908 | −739.2965 | 0.308 | O–H 0.96 | H–In 1.92, O–In 2.19 | 1.02 | 1.05 | yes |
| split | split | −754.2667 | −739.2965 | 0.332 | O–H 0.97 | H–In 1.75, O–In 2.18 | 1.04 | 1.09 | yes |
| split | split | −754.2365 | −739.2965 | 0.362 | O–H 0.97 | H–In 1.86, O–In 2.27 | 0.52 | 0.62 | yes |
| split | split | −754.2344 | −739.2965 | 0.364 | O–H 0.97 | H–In 1.88, O–In 2.17 | 0.76 | 0.78 | yes |
| split | split | −754.1919 | −739.2965 | 0.407 | O–H 0.96 | H–In 1.89, O–In 2.19 | −0.01 | 1.18 | yes |
| split | split | −754.1734 | −739.2965 | 0.425 | O–H 0.96 | H–In 1.92, O–In 2.20 | 0.65 | 0.76 | yes |
| split | split | −754.1451 | −739.2965 | 0.453 | O–H 0.96 | H–In 2.03, O–In 2.21 | 0.60 | 0.62 | yes |

### CO₂

| Started | Ended | Energy (eV) | E_slab (eV) | Adsorption energy (eV) | Its bonds (Å) | Closest contacts (Å) | Height (Å) | Face's largest move (Å) | Counts |
| --- | --- | --- | --- | --- | --- | --- | --- | --- | --- |
| whole | whole | −764.3523 | −739.2965 | −0.299 | C–O 1.16, C–O 1.16 | O–In 3.56, C–In 3.85 | 2.88 | 0.36 | yes |
| whole | whole | −764.3521 | −739.2965 | −0.299 | C–O 1.16, C–O 1.16 | C–In 3.57, O–In 3.66 | 2.88 | 0.53 | yes |
| whole | whole | −764.3514 | −739.2965 | −0.298 | C–O 1.16, C–O 1.16 | C–In 3.68, O–In 3.69 | 2.96 | 0.56 | yes |
| whole | whole | −764.3494 | −739.2965 | −0.296 | C–O 1.16, C–O 1.16 | C–In 3.61, O–In 3.71 | 3.01 | 0.33 | yes |
| whole | whole | −764.3491 | −739.2965 | −0.296 | C–O 1.16, C–O 1.16 | O–In 3.71, C–In 3.74 | 2.97 | 0.46 | yes |
| whole | whole | −764.3488 | −739.2965 | −0.295 | C–O 1.16, C–O 1.16 | O–In 3.55, C–In 3.74 | 2.94 | 0.45 | yes |
| whole | whole | −764.3413 | −739.2965 | −0.288 | C–O 1.16, C–O 1.16 | C–In 3.61, O–In 3.68 | 3.00 | 0.36 | yes |
| whole | whole | −764.3407 | −739.2965 | −0.287 | C–O 1.16, C–O 1.16 | O–In 3.59, C–In 3.95 | 3.06 | 0.39 | yes |
| whole | whole | −764.3392 | −739.2965 | −0.286 | C–O 1.16, C–O 1.16 | O–In 3.59, C–In 3.83 | 3.08 | 0.39 | yes |
| whole | whole | −764.3263 | −739.2965 | −0.273 | C–O 1.16, C–O 1.16 | C–In 3.73, O–In 3.74 | 2.88 | 0.24 | yes |
| whole | whole | −764.3255 | −739.2965 | −0.272 | C–O 1.16, C–O 1.16 | O–In 3.68, C–In 3.76 | 2.92 | 0.19 | yes |
| whole | whole | −764.3255 | −739.2965 | −0.272 | C–O 1.16, C–O 1.16 | O–In 3.61, C–In 3.91 | 3.08 | 0.37 | yes |
| whole | whole | −764.3192 | −739.2965 | −0.266 | C–O 1.16, C–O 1.16 | O–In 3.62, C–In 3.87 | 3.04 | 0.31 | yes |
| whole | whole | −764.2948 | −739.2965 | −0.241 | C–O 1.16, C–O 1.16 | O–In 3.78, C–In 3.89 | 3.82 | 0.37 | yes |

### CO

| Started | Ended | Energy (eV) | E_slab (eV) | Adsorption energy (eV) | Its bonds (Å) | Closest contacts (Å) | Height (Å) | Face's largest move (Å) | Counts |
| --- | --- | --- | --- | --- | --- | --- | --- | --- | --- |
| whole | whole | −755.4223 | −739.2965 | −0.086 | O–C 1.13 | C–In 3.48, O–In 4.06 | 2.98 | 0.38 | yes |
| whole | whole | −755.4218 | −739.2965 | −0.086 | O–C 1.13 | C–In 3.38, O–In 4.02 | 3.03 | 0.47 | yes |
| whole | whole | −755.4217 | −739.2965 | −0.086 | O–C 1.13 | C–In 3.45, O–In 3.86 | 2.92 | 0.40 | yes |
| whole | whole | −755.4207 | −739.2965 | −0.085 | O–C 1.13 | C–In 3.65, O–In 4.05 | 3.12 | 0.43 | yes |
| whole | whole | −755.4191 | −739.2965 | −0.083 | O–C 1.13 | C–In 3.30, O–In 3.94 | 3.00 | 0.38 | yes |
| whole | whole | −755.4128 | −739.2965 | −0.077 | O–C 1.13 | C–In 5.16, O–In 5.52 | 5.24 | 0.41 | no: it left the face |
| whole | whole | −755.4082 | −739.2965 | −0.072 | O–C 1.13 | C–In 3.34, O–In 4.01 | 2.99 | 0.35 | yes |
| whole | whole | −755.4080 | −739.2965 | −0.072 | O–C 1.13 | C–In 3.82, O–In 3.98 | 3.06 | 0.33 | yes |
| whole | whole | −755.4078 | −739.2965 | −0.072 | O–C 1.13 | C–In 3.70, O–In 3.97 | 3.10 | 0.35 | yes |
| whole | whole | −755.3999 | −739.2965 | −0.064 | O–C 1.13 | C–In 3.77, O–In 3.92 | 3.15 | 0.36 | yes |
| whole | whole | −755.3930 | −739.2965 | −0.057 | O–C 1.13 | C–In 3.62, O–In 4.02 | 3.23 | 0.33 | yes |
| whole | whole | −755.3925 | −739.2965 | −0.057 | O–C 1.13 | C–In 3.70, O–In 4.14 | 3.05 | 0.13 | yes |
| whole | whole | −755.3779 | −739.2965 | −0.042 | O–C 1.13 | C–In 3.70, O–In 3.91 | 3.00 | 0.13 | yes |
| whole | whole | −755.3755 | −739.2965 | −0.040 | O–C 1.13 | C–In 3.50, O–In 3.78 | 2.98 | 0.12 | yes |

### NH₃

| Started | Ended | Energy (eV) | E_slab (eV) | Adsorption energy (eV) | Its bonds (Å) | Closest contacts (Å) | Height (Å) | Face's largest move (Å) | Counts |
| --- | --- | --- | --- | --- | --- | --- | --- | --- | --- |
| whole | whole | −760.4551 | −739.2965 | −0.382 | N–H 1.01, N–H 1.01, N–H 1.01 | N–In 2.48, H–In 2.95 | 2.45 | 0.56 | yes |
| whole | whole | −760.4479 | −739.2965 | −0.375 | N–H 1.01, N–H 1.01, N–H 1.01 | N–In 2.47, H–In 2.93 | 2.41 | 0.70 | yes |
| whole | whole | −760.4442 | −739.2965 | −0.371 | N–H 1.01, N–H 1.01, N–H 1.01 | N–In 2.48, H–In 2.95 | 2.49 | 0.67 | yes |
| whole | whole | −760.4429 | −739.2965 | −0.370 | N–H 1.01, N–H 1.01, N–H 1.01 | N–In 2.47, H–In 2.95 | 2.47 | 0.55 | yes |
| whole | whole | −760.4404 | −739.2965 | −0.367 | N–H 1.01, N–H 1.01, N–H 1.01 | N–In 2.48, H–In 2.92 | 2.41 | 0.63 | yes |
| whole | whole | −760.4389 | −739.2965 | −0.366 | N–H 1.01, N–H 1.02, N–H 1.02 | N–In 2.50, H–In 2.96 | 2.32 | 0.64 | yes |
| whole | whole | −760.4383 | −739.2965 | −0.365 | N–H 1.01, N–H 1.01, N–H 1.01 | N–In 2.47, H–In 2.95 | 2.51 | 0.62 | yes |
| whole | whole | −760.4336 | −739.2965 | −0.360 | N–H 1.01, N–H 1.01, N–H 1.01 | N–In 2.48, H–In 2.95 | 2.44 | 0.58 | yes |
| whole | whole | −760.4310 | −739.2965 | −0.358 | N–H 1.01, N–H 1.01, N–H 1.02 | N–In 2.52, H–In 2.95 | 2.49 | 0.57 | yes |
| whole | whole | −760.4309 | −739.2965 | −0.358 | N–H 1.01, N–H 1.01, N–H 1.01 | N–In 2.47, H–In 2.94 | 2.40 | 0.67 | yes |
| whole | whole | −760.4115 | −739.2965 | −0.338 | N–H 1.01, N–H 1.01, N–H 1.01 | N–In 2.50, H–In 2.94 | 2.74 | 0.92 | yes |
| whole | whole | −760.1717 | −739.2965 | −0.098 | N–H 1.01, N–H 1.01, N–H 1.01 | H–In 3.31, N–In 3.85 | 2.72 | 0.19 | yes |
| whole | whole | −760.1644 | −739.2965 | −0.091 | N–H 1.01, N–H 1.01, N–H 1.01 | H–In 3.24, N–In 3.89 | 2.69 | 0.19 | yes |
| whole | whole | −760.1496 | −739.2965 | −0.076 | N–H 1.01, N–H 1.01, N–H 1.01 | H–In 3.28, N–In 3.67 | 2.84 | 0.39 | yes |

For the most strongly bound try, NH₃, E = −760.4551 − (−739.2965) − (−20.7768) = −0.382 eV. The whole search took 13 minutes on a machine with 60 CPU cores.

## Result

| Molecule | PET-MAD (eV) | Closest contacts (Å) |
| --- | --- | --- |
| NH₃ | −0.38 | N–In 2.48, H–In 2.95 |
| CO₂ | −0.30 | O–In 3.56, C–In 3.85 |
| H₂O | −0.26 | O–In 2.66, H–In 2.99 |
| CO | −0.09 | C–In 3.48, O–In 4.06 |
| H₂O, split | 0.13 | H–In 1.76, O–In 2.33 |

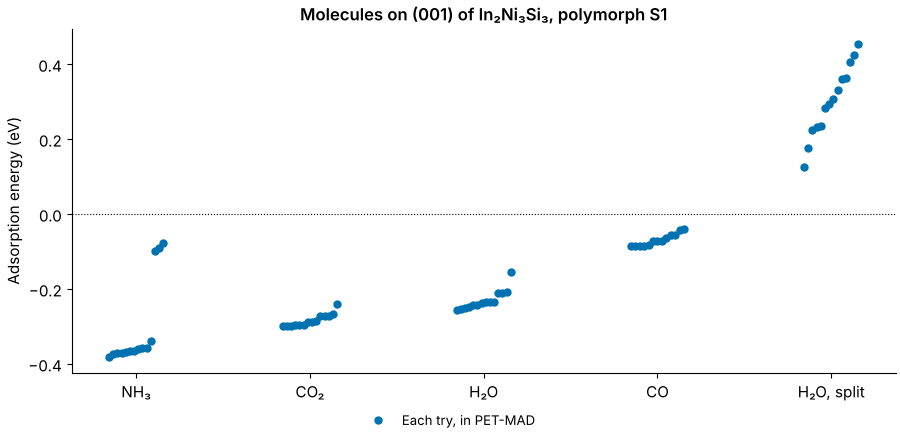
The adsorption energy at the end of each try that counts. Below zero the molecule is bound.

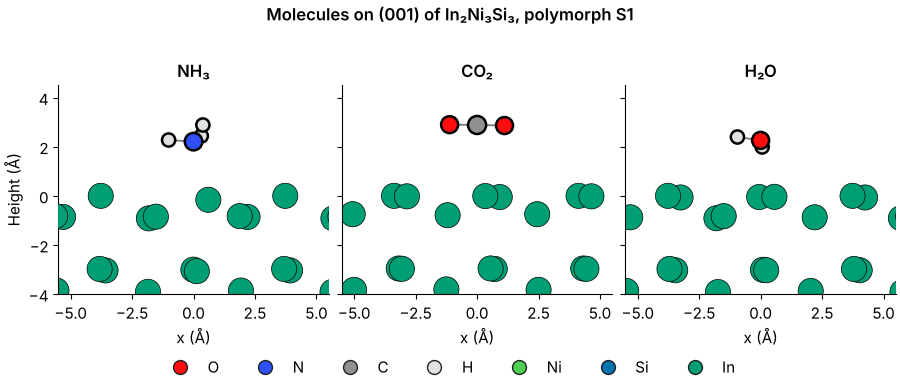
The geometries of the most strongly bound molecules in PET-MAD, seen along y, with a slice of the slab 7.2 Å deep. The molecule's atoms have heavy outlines and are drawn in front, and heights are from the face's outermost atom, which can lie outside the slice.

## Limits

These are static energies at 0 K for one molecule in each cell, with no zero-point energy or entropy. No barrier to splitting was calculated, and a search from random starts can miss the lowest site. Molecules with a spin, such as O₂, were left out, as PET-MAD has none. CO₂ was only started straight, and its lowest try stayed nearly so. Bent and bonded to the face, it might bind far more strongly. No try has a value in DFT, so these have no error bar.

## Warnings and later runs

These are from the report's output for this calculation, and apply here too.

PET-MAD usually overbinds CO₂. On other faces, DFT bound it more weakly in 95% of 257 checks, by a median of 0.15 eV, or 28%.
